# The melt: density, structure, diffusion, conductivity and viscosity: Dy3Au4F13, polymorph S1

The nominal charges in Dy3Au4F13 are Dy +3, Au +1 and F -1.

Classical molecular dynamics of the melt in a learned interatomic potential, with diffusion from mean squared displacements and viscosity from the Green–Kubo relation. A melt has no memory of a polymorph, so this holds for the composition. The box holds 240 atoms for 82 ps, so the melt cannot part into two liquids or lose a gas as a real one might, and diffusion in so small a box is somewhat too slow. The nuclei are classical, and the potential has no explicit electrons.

A box of 240 atoms was melted at 1720 K and drawn out into a cube. Copies were run at 1.05, 1.2 and 1.35 times 1200 K, a working value that was set from the runs on polymorph S1 and is not a melting point. Each settled for 12 ps and was measured for 20 ps at zero pressure, and then ran for 50 ps at its mean volume with a weak thermostat. The time step was 2 fs.

A run is left out if it swelled to over 2.5 times the volume of the crystal at rest, as when something boils off, or if its volume drifted steadily by over 6% from the first three tenths of the measured stretch to the last three. So is any run hotter than one that swelled.

| T (K) | Volume over the crystal's | Drift (%) | Kept |
| --- | --- | --- | --- |
| 1260 | 1.24 ± 0.01 | -0.4 | yes |
| 1440 | 1.27 ± 0.02 | -3.1 | yes |
| 1620 | 1.30 ± 0.02 | -1.2 | yes |

At 1440 K the volume still changed by over 3%, so the values there are rough.

## Density and heat capacity

The enthalpy is measured from the crystal at rest, whose volume is 13.61 Å³ per atom. Errors are from five blocks, and are doubled, since a melt's blocks are correlated. The density is 1.66054 × 76.117/V, where 76.117 is the mean atomic mass.

| T set (K) | T found (K) | Enthalpy (meV/atom) | V (Å³/atom) | Density (g/cm³) |
| --- | --- | --- | --- | --- |
| 1260 | 1271 | 450.5 ± 7.8 | 16.86 ± 0.18 | 7.496 ± 0.082 |
| 1440 | 1462 | 525.7 ± 17.9 | 17.34 ± 0.24 | 7.290 ± 0.103 |
| 1620 | 1636 | 589.8 ± 7.5 | 17.69 ± 0.26 | 7.144 ± 0.106 |

A melt that is still settling, or boiling, shows a drift. These are successive tenths of each measured stretch, as the enthalpy and V.

| Tenth | 1260 K | 1440 K | 1620 K |
| --- | --- | --- | --- |
| 1 | 447.5, 17.20 | 527.7, 17.64 | 573.4, 18.41 |
| 2 | 444.8, 17.05 | 524.2, 17.71 | 604.3, 17.32 |
| 3 | 444.2, 16.73 | 533.1, 17.45 | 578.1, 17.63 |
| 4 | 447.6, 16.95 | 538.2, 17.74 | 587.8, 17.50 |
| 5 | 435.7, 16.59 | 551.9, 17.29 | 583.2, 17.37 |
| 6 | 446.2, 16.76 | 551.4, 17.13 | 594.5, 17.66 |
| 7 | 447.9, 16.56 | 528.7, 17.29 | 610.6, 18.32 |
| 8 | 472.4, 16.75 | 504.9, 16.86 | 597.5, 17.91 |
| 9 | 459.9, 17.12 | 501.6, 17.04 | 587.1, 17.53 |
| 10 | 459.1, 16.92 | 495.5, 17.24 | 582.0, 17.26 |

A straight line's slope is Σ (T − T̄) y / Σ (T − T̄)², with the temperatures found, and its error is from the points' errors or their scatter, whichever is larger. With y = ln V the expansion is 8.79/66661 = 132 ± 50 × 10⁻⁶/K, and with y the enthalpy the heat capacity is 25455/66661 = 0.3819 meV/K per atom, or 4.43 ± 0.34 k.

## Structure

g(r) is the density of one element's atoms at a distance r from another's, over their mean density. It was gathered in steps of 0.05 Å, and is printed in steps of 0.1 Å from the first that isn't empty.

At 1260 K:

| r (Å) | F–F | F–Dy | F–Au | Dy–Dy | Dy–Au | Au–Au |
| --- | --- | --- | --- | --- | --- | --- |
| 1.75 | 0 | 0 | 0.10 | 0 | 0 | 0 |
| 1.85 | 0 | 0.04 | 0.99 | 0 | 0 | 0 |
| 1.95 | 0 | 0.69 | 1.86 | 0 | 0 | 0 |
| 2.05 | 0.01 | 3.54 | 1.37 | 0 | 0 | 0 |
| 2.15 | 0.07 | 6.73 | 0.93 | 0 | 0 | 0 |
| 2.25 | 0.31 | 6.48 | 0.71 | 0 | 0 | 0 |
| 2.35 | 0.74 | 4.55 | 0.63 | 0 | 0 | 0.11 |
| 2.45 | 1.35 | 2.61 | 0.57 | 0 | 0 | 1.40 |
| 2.55 | 1.80 | 1.54 | 0.54 | 0 | 0 | 4.14 |
| 2.65 | 2.11 | 0.95 | 0.52 | 0 | 0 | 6.82 |
| 2.75 | 2.18 | 0.61 | 0.53 | 0 | 0 | 7.39 |
| 2.85 | 2.03 | 0.44 | 0.52 | 0 | 0 | 5.85 |
| 2.95 | 1.84 | 0.36 | 0.54 | 0 | 0.01 | 4.57 |
| 3.05 | 1.59 | 0.33 | 0.54 | 0 | 0.01 | 3.45 |
| 3.15 | 1.40 | 0.29 | 0.58 | 0.01 | 0.04 | 2.48 |
| 3.25 | 1.22 | 0.34 | 0.60 | 0.03 | 0.06 | 1.86 |
| 3.35 | 1.09 | 0.37 | 0.60 | 0.17 | 0.15 | 1.80 |
| 3.45 | 0.99 | 0.43 | 0.61 | 0.51 | 0.27 | 1.51 |
| 3.55 | 0.91 | 0.50 | 0.62 | 0.96 | 0.36 | 1.46 |
| 3.65 | 0.88 | 0.57 | 0.64 | 1.63 | 0.56 | 1.30 |
| 3.75 | 0.90 | 0.68 | 0.63 | 2.14 | 0.69 | 1.30 |
| 3.85 | 0.95 | 0.77 | 0.67 | 2.81 | 0.83 | 1.31 |
| 3.95 | 0.98 | 0.91 | 0.71 | 2.93 | 0.99 | 1.30 |
| 4.05 | 1.02 | 1.00 | 0.73 | 3.22 | 1.07 | 1.39 |
| 4.15 | 1.07 | 1.14 | 0.76 | 3.50 | 1.02 | 1.37 |
| 4.25 | 1.07 | 1.20 | 0.77 | 3.58 | 1.01 | 1.44 |
| 4.35 | 1.07 | 1.31 | 0.83 | 3.07 | 0.86 | 1.49 |
| 4.45 | 1.01 | 1.37 | 0.85 | 2.38 | 0.72 | 1.55 |
| 4.55 | 0.95 | 1.48 | 0.91 | 1.62 | 0.70 | 1.63 |
| 4.65 | 0.93 | 1.46 | 0.90 | 1.14 | 0.65 | 1.70 |
| 4.75 | 0.92 | 1.50 | 0.91 | 0.84 | 0.64 | 1.75 |
| 4.85 | 0.93 | 1.45 | 0.92 | 0.71 | 0.62 | 1.76 |
| 4.95 | 0.97 | 1.36 | 0.92 | 0.66 | 0.59 | 1.78 |
| 5.05 | 1.00 | 1.26 | 0.89 | 0.66 | 0.60 | 1.89 |
| 5.15 | 1.02 | 1.15 | 0.90 | 0.64 | 0.59 | 1.87 |
| 5.25 | 1.05 | 1.11 | 0.85 | 0.67 | 0.63 | 1.79 |
| 5.35 | 1.04 | 1.03 | 0.87 | 0.72 | 0.63 | 1.68 |
| 5.45 | 1.07 | 1.00 | 0.87 | 0.80 | 0.66 | 1.66 |
| 5.55 | 1.07 | 0.96 | 0.88 | 0.80 | 0.65 | 1.55 |
| 5.65 | 1.06 | 0.96 | 0.89 | 0.87 | 0.69 | 1.43 |
| 5.75 | 1.07 | 1.01 | 0.91 | 0.89 | 0.70 | 1.31 |
| 5.85 | 1.05 | 1.05 | 0.89 | 0.84 | 0.77 | 1.26 |
| 5.95 | 1.05 | 1.06 | 0.94 | 0.91 | 0.81 | 1.19 |

At 1440 K:

| r (Å) | F–F | F–Dy | F–Au | Dy–Dy | Dy–Au | Au–Au |
| --- | --- | --- | --- | --- | --- | --- |
| 1.75 | 0 | 0 | 0.09 | 0 | 0 | 0 |
| 1.85 | 0 | 0.06 | 0.94 | 0 | 0 | 0 |
| 1.95 | 0 | 0.97 | 1.83 | 0 | 0 | 0 |
| 2.05 | 0.02 | 3.87 | 1.41 | 0 | 0 | 0 |
| 2.15 | 0.11 | 6.57 | 1.06 | 0 | 0 | 0 |
| 2.25 | 0.33 | 6.28 | 0.74 | 0 | 0 | 0 |
| 2.35 | 0.78 | 4.25 | 0.66 | 0 | 0 | 0.15 |
| 2.45 | 1.27 | 2.67 | 0.59 | 0 | 0 | 1.48 |
| 2.55 | 1.74 | 1.51 | 0.56 | 0 | 0 | 4.52 |
| 2.65 | 2.01 | 0.96 | 0.54 | 0 | 0 | 6.68 |
| 2.75 | 2.05 | 0.66 | 0.53 | 0 | 0 | 6.82 |
| 2.85 | 1.98 | 0.45 | 0.53 | 0 | 0 | 5.93 |
| 2.95 | 1.82 | 0.41 | 0.55 | 0 | 0.01 | 4.68 |
| 3.05 | 1.57 | 0.35 | 0.56 | 0 | 0.02 | 3.53 |
| 3.15 | 1.39 | 0.33 | 0.56 | 0.02 | 0.04 | 2.60 |
| 3.25 | 1.27 | 0.36 | 0.57 | 0.02 | 0.10 | 2.10 |
| 3.35 | 1.14 | 0.38 | 0.59 | 0.17 | 0.21 | 1.73 |
| 3.45 | 1.04 | 0.43 | 0.60 | 0.41 | 0.26 | 1.58 |
| 3.55 | 0.94 | 0.51 | 0.62 | 0.93 | 0.40 | 1.56 |
| 3.65 | 0.91 | 0.58 | 0.62 | 1.52 | 0.57 | 1.46 |
| 3.75 | 0.90 | 0.67 | 0.66 | 2.24 | 0.71 | 1.44 |
| 3.85 | 0.96 | 0.74 | 0.65 | 2.40 | 0.82 | 1.40 |
| 3.95 | 1.00 | 0.87 | 0.67 | 2.81 | 0.96 | 1.39 |
| 4.05 | 1.01 | 0.99 | 0.73 | 2.98 | 0.96 | 1.36 |
| 4.15 | 1.04 | 1.09 | 0.75 | 3.55 | 0.96 | 1.35 |
| 4.25 | 1.05 | 1.18 | 0.79 | 3.55 | 0.94 | 1.50 |
| 4.35 | 1.05 | 1.27 | 0.83 | 2.99 | 0.86 | 1.47 |
| 4.45 | 1.00 | 1.35 | 0.88 | 2.31 | 0.74 | 1.50 |
| 4.55 | 0.96 | 1.39 | 0.88 | 1.60 | 0.69 | 1.63 |
| 4.65 | 0.93 | 1.43 | 0.94 | 1.16 | 0.67 | 1.69 |
| 4.75 | 0.93 | 1.45 | 0.92 | 0.93 | 0.64 | 1.76 |
| 4.85 | 0.91 | 1.37 | 0.93 | 0.77 | 0.60 | 1.79 |
| 4.95 | 0.95 | 1.35 | 0.92 | 0.67 | 0.65 | 1.87 |
| 5.05 | 0.98 | 1.29 | 0.90 | 0.63 | 0.63 | 1.90 |
| 5.15 | 1.00 | 1.18 | 0.88 | 0.68 | 0.61 | 1.89 |
| 5.25 | 1.03 | 1.11 | 0.86 | 0.71 | 0.65 | 1.85 |
| 5.35 | 1.06 | 1.07 | 0.87 | 0.76 | 0.68 | 1.75 |
| 5.45 | 1.05 | 1.02 | 0.88 | 0.75 | 0.63 | 1.71 |
| 5.55 | 1.07 | 1.00 | 0.87 | 0.73 | 0.68 | 1.62 |
| 5.65 | 1.07 | 1.00 | 0.88 | 0.86 | 0.75 | 1.49 |
| 5.75 | 1.07 | 1.03 | 0.91 | 0.87 | 0.76 | 1.38 |
| 5.85 | 1.04 | 1.01 | 0.88 | 0.93 | 0.74 | 1.32 |
| 5.95 | 1.06 | 1.05 | 0.91 | 0.94 | 0.80 | 1.26 |

At 1620 K:

| r (Å) | F–F | F–Dy | F–Au | Dy–Dy | Dy–Au | Au–Au |
| --- | --- | --- | --- | --- | --- | --- |
| 1.75 | 0 | 0 | 0.08 | 0 | 0 | 0 |
| 1.85 | 0 | 0.10 | 0.87 | 0 | 0 | 0 |
| 1.95 | 0 | 1.20 | 1.64 | 0 | 0 | 0 |
| 2.05 | 0.03 | 4.16 | 1.54 | 0 | 0 | 0 |
| 2.15 | 0.14 | 6.45 | 1.17 | 0 | 0 | 0 |
| 2.25 | 0.43 | 5.81 | 0.92 | 0 | 0 | 0.02 |
| 2.35 | 0.79 | 4.13 | 0.75 | 0 | 0 | 0.31 |
| 2.45 | 1.29 | 2.66 | 0.65 | 0 | 0 | 1.80 |
| 2.55 | 1.66 | 1.57 | 0.63 | 0 | 0 | 4.15 |
| 2.65 | 1.88 | 1.06 | 0.60 | 0 | 0 | 5.79 |
| 2.75 | 1.94 | 0.71 | 0.57 | 0 | 0 | 5.97 |
| 2.85 | 1.83 | 0.51 | 0.58 | 0 | 0.01 | 4.98 |
| 2.95 | 1.74 | 0.44 | 0.59 | 0 | 0.02 | 3.77 |
| 3.05 | 1.57 | 0.41 | 0.62 | 0.01 | 0.04 | 3.08 |
| 3.15 | 1.41 | 0.36 | 0.61 | 0.04 | 0.07 | 2.39 |
| 3.25 | 1.28 | 0.38 | 0.65 | 0.06 | 0.10 | 1.94 |
| 3.35 | 1.14 | 0.42 | 0.68 | 0.19 | 0.24 | 1.79 |
| 3.45 | 1.03 | 0.48 | 0.64 | 0.45 | 0.34 | 1.50 |
| 3.55 | 0.95 | 0.52 | 0.65 | 1.05 | 0.43 | 1.51 |
| 3.65 | 0.93 | 0.59 | 0.67 | 1.45 | 0.57 | 1.45 |
| 3.75 | 0.96 | 0.67 | 0.69 | 2.11 | 0.70 | 1.37 |
| 3.85 | 0.98 | 0.76 | 0.71 | 2.47 | 0.82 | 1.44 |
| 3.95 | 1.00 | 0.87 | 0.73 | 2.84 | 0.91 | 1.45 |
| 4.05 | 1.02 | 0.97 | 0.77 | 3.41 | 0.99 | 1.41 |
| 4.15 | 1.04 | 1.05 | 0.77 | 3.31 | 1.00 | 1.33 |
| 4.25 | 1.07 | 1.13 | 0.83 | 3.29 | 0.91 | 1.39 |
| 4.35 | 1.03 | 1.22 | 0.85 | 3.04 | 0.84 | 1.42 |
| 4.45 | 0.99 | 1.32 | 0.89 | 2.32 | 0.75 | 1.39 |
| 4.55 | 0.94 | 1.38 | 0.91 | 1.74 | 0.75 | 1.53 |
| 4.65 | 0.91 | 1.38 | 0.95 | 1.32 | 0.67 | 1.54 |
| 4.75 | 0.93 | 1.39 | 0.96 | 0.98 | 0.68 | 1.52 |
| 4.85 | 0.91 | 1.35 | 0.95 | 0.84 | 0.57 | 1.60 |
| 4.95 | 0.96 | 1.32 | 0.93 | 0.68 | 0.63 | 1.59 |
| 5.05 | 0.98 | 1.28 | 0.92 | 0.65 | 0.64 | 1.67 |
| 5.15 | 1.00 | 1.18 | 0.92 | 0.66 | 0.63 | 1.70 |
| 5.25 | 1.02 | 1.14 | 0.92 | 0.72 | 0.65 | 1.68 |
| 5.35 | 1.03 | 1.09 | 0.88 | 0.76 | 0.67 | 1.53 |
| 5.45 | 1.05 | 1.04 | 0.90 | 0.83 | 0.67 | 1.52 |
| 5.55 | 1.04 | 1.03 | 0.90 | 0.82 | 0.69 | 1.40 |
| 5.65 | 1.05 | 1.05 | 0.89 | 0.83 | 0.72 | 1.42 |
| 5.75 | 1.05 | 1.03 | 0.92 | 0.91 | 0.74 | 1.28 |
| 5.85 | 1.04 | 1.06 | 0.92 | 0.91 | 0.80 | 1.19 |
| 5.95 | 1.04 | 1.07 | 0.95 | 0.93 | 0.79 | 1.15 |

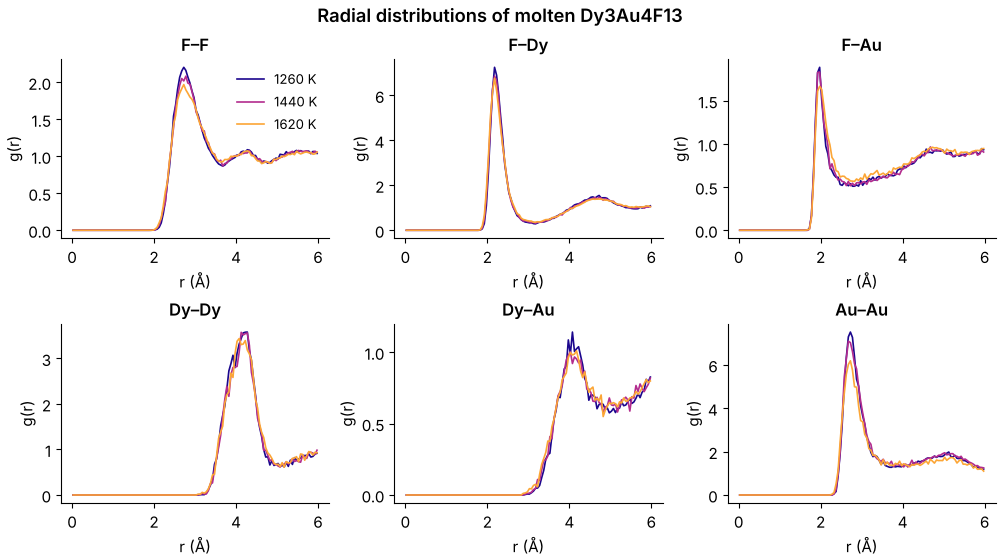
The radial distribution of each pair of elements in molten Dy3Au4F13, at 1260, 1440 and 1620 K.

The number of neighbours is the integral of 4πr²ρ g(r) out to the minimum after the first peak, on the finer steps. A peak under 0.8 doesn't count, and a pair is left out unless g(r), smoothed, then falls to under 1 and under 0.6 of the peak within the range gathered.

| T (K) | Pair | Peak (Å) | Height | Minimum (Å) | Of the second round the first | Of the first round the second |
| --- | --- | --- | --- | --- | --- | --- |
| 1260 | F–F | 2.73 | 2.2 | 3.70 | 8.64 | 8.64 |
| 1440 | F–F | 2.78 | 2.1 | 3.70 | 8.39 | 8.39 |
| 1620 | F–F | 2.73 | 2.0 | 4.70 | 16.20 | 16.20 |
| 1260 | F–Dy | 2.18 | 7.3 | 3.15 | 1.73 | 7.50 |
| 1440 | F–Dy | 2.18 | 6.9 | 3.20 | 1.71 | 7.40 |
| 1620 | F–Dy | 2.18 | 6.8 | 3.20 | 1.69 | 7.34 |
| 1260 | F–Au | 1.98 | 1.9 | 2.85 | 0.66 | 2.16 |
| 1440 | F–Au | 1.98 | 1.8 | 2.75 | 0.60 | 1.96 |
| 1620 | F–Au | 1.98 | 1.7 | 2.80 | 0.66 | 2.15 |
| 1260 | Dy–Dy | 4.28 | 3.6 | 5.20 | 6.55 | 6.55 |
| 1440 | Dy–Dy | 4.12 | 3.6 | 5.10 | 6.05 | 6.05 |
| 1620 | Dy–Dy | 4.08 | 3.4 | 5.10 | 6.04 | 6.04 |
| 1260 | Dy–Au | 4.08 | 1.1 | 5.05 | 3.26 | 2.44 |

## Diffusion

The mean squared displacement of F, in Å²:

| Time (ps) | 1260 K | 1440 K | 1620 K |
| --- | --- | --- | --- |
| 0.1 | 0.46 | 0.54 | 0.64 |
| 0.2 | 0.75 | 0.91 | 1.11 |
| 0.3 | 0.97 | 1.22 | 1.51 |
| 0.4 | 1.17 | 1.50 | 1.91 |
| 0.7 | 1.71 | 2.25 | 3.00 |
| 1.2 | 2.47 | 3.39 | 4.65 |
| 1.9 | 3.46 | 4.90 | 6.89 |
| 3.1 | 5.06 | 7.50 | 10.66 |
| 5.0 | 7.47 | 11.46 | 16.49 |
| 7.5 | 10.46 | 16.49 | 24.38 |
| 10.0 | 13.18 | 21.77 | 32.45 |
| 12.5 | 16.14 | 26.89 | 40.42 |
| 15.0 | 18.92 | 32.31 | 48.62 |
| 17.5 | 21.77 | 37.71 | 56.14 |
| 20.0 | 24.13 | 43.50 | 64.43 |

The mean squared displacement of Dy, in Å²:

| Time (ps) | 1260 K | 1440 K | 1620 K |
| --- | --- | --- | --- |
| 0.1 | 0.12 | 0.14 | 0.16 |
| 0.2 | 0.25 | 0.31 | 0.36 |
| 0.3 | 0.36 | 0.44 | 0.54 |
| 0.4 | 0.44 | 0.55 | 0.70 |
| 0.7 | 0.64 | 0.84 | 1.13 |
| 1.2 | 0.92 | 1.27 | 1.74 |
| 1.9 | 1.27 | 1.86 | 2.51 |
| 3.1 | 1.90 | 2.86 | 3.82 |
| 5.0 | 2.84 | 4.48 | 5.75 |
| 7.5 | 3.93 | 6.65 | 8.57 |
| 10.0 | 4.88 | 8.94 | 11.15 |
| 12.5 | 5.73 | 10.98 | 13.87 |
| 15.0 | 6.81 | 12.91 | 16.52 |
| 17.5 | 7.83 | 15.08 | 19.31 |
| 20.0 | 8.96 | 17.77 | 22.07 |

The mean squared displacement of Au, in Å²:

| Time (ps) | 1260 K | 1440 K | 1620 K |
| --- | --- | --- | --- |
| 0.1 | 0.13 | 0.14 | 0.16 |
| 0.2 | 0.34 | 0.39 | 0.47 |
| 0.3 | 0.56 | 0.64 | 0.81 |
| 0.4 | 0.76 | 0.90 | 1.15 |
| 0.7 | 1.29 | 1.60 | 2.13 |
| 1.2 | 2.02 | 2.64 | 3.60 |
| 1.9 | 2.87 | 4.00 | 5.50 |
| 3.1 | 4.23 | 6.29 | 8.57 |
| 5.0 | 6.21 | 9.70 | 13.29 |
| 7.5 | 8.35 | 13.62 | 19.09 |
| 10.0 | 10.11 | 17.34 | 24.86 |
| 12.5 | 11.76 | 21.02 | 30.77 |
| 15.0 | 13.59 | 24.23 | 36.57 |
| 17.5 | 15.23 | 27.34 | 41.98 |
| 20.0 | 16.80 | 30.87 | 47.56 |

D is a sixth of the slope between a tenth and four tenths of the run, with an error from resampling the atoms. The table has it in 10⁻⁵ cm²/s, which is a tenth of an Å²/ps.

| Element | 1260 K | 1440 K | 1620 K |
| --- | --- | --- | --- |
| F | 1.87 ± 0.11 | 3.55 ± 0.19 | 5.32 ± 0.29 |
| Dy | 0.67 ± 0.09 | 1.45 ± 0.11 | 1.81 ± 0.16 |
| Au | 1.17 ± 0.13 | 2.33 ± 0.21 | 3.82 ± 0.38 |

## Ionic conductivity

If the ions moved independently with their nominal charges, σ would be Σ N q² D / (V kT), which is 16.02 S/cm when q is in e, D in Å²/ps, V in Å³ and kT in eV. At 1260 K that is 16.02 × (156 × 1² × 0.1865 + 36 × 3² × 0.0669 + 48 × 1² × 0.1167)/(4047 × 0.1086) = 2.06 S/cm. Ions that are bound in a complex move together and carry less. So the second value uses the growth of the squared total dipole, Σ q r, between 1 and 3 ps, in the place of 6 t Σ N q² D. Its error is from five blocks.

| T (K) | Independent (S/cm) | Dipole's growth over 6 t V (e²/Å ps) | Together (S/cm) |
| --- | --- | --- | --- |
| 1260 | 2.06 ± 0.12 | 1.52e-2 ± 3.29e-3 | 2.24 ± 0.49 |
| 1440 | 3.52 ± 0.15 | 1.50e-2 ± 2.08e-3 | 1.94 ± 0.27 |
| 1620 | 4.32 ± 0.19 | 2.81e-2 ± 4.58e-3 | 3.23 ± 0.53 |

## Viscosity

The viscosity is V/kT times the integral of a shear stress's correlation with itself. Five independent shear stresses were followed, each in two halves of the run, and the error is the standard error of those ten. The table has the integral in mPa s against its upper limit.

| Limit (ps) | 1260 K | 1440 K | 1620 K |
| --- | --- | --- | --- |
| 0.2 | 2.36 ± 0.15 | 2.09 ± 0.11 | 2.15 ± 0.10 |
| 0.4 | 2.97 ± 0.25 | 2.58 ± 0.17 | 2.68 ± 0.19 |
| 0.6 | 3.31 ± 0.33 | 2.87 ± 0.25 | 2.86 ± 0.30 |
| 0.8 | 3.74 ± 0.41 | 3.15 ± 0.33 | 2.99 ± 0.38 |
| 1.0 | 3.85 ± 0.48 | 3.23 ± 0.37 | 3.19 ± 0.46 |
| 1.2 | 3.88 ± 0.47 | 3.44 ± 0.41 | 3.23 ± 0.50 |
| 1.4 | 3.87 ± 0.50 | 3.55 ± 0.45 | 3.38 ± 0.50 |
| 1.6 | 3.99 ± 0.54 | 3.58 ± 0.51 | 3.50 ± 0.51 |
| 1.8 | 4.18 ± 0.60 | 3.66 ± 0.52 | 3.64 ± 0.49 |
| 2.0 | 4.12 ± 0.61 | 3.84 ± 0.58 | 3.71 ± 0.53 |
| 2.2 | 4.11 ± 0.63 | 3.95 ± 0.63 | 3.80 ± 0.60 |
| 2.4 | 4.05 ± 0.68 | 4.02 ± 0.70 | 3.90 ± 0.65 |
| 2.6 | 4.05 ± 0.73 | 4.16 ± 0.75 | 4.01 ± 0.70 |
| 2.8 | 3.93 ± 0.80 | 4.31 ± 0.80 | 4.22 ± 0.76 |
| 3.0 | 3.90 ± 0.89 | 4.28 ± 0.84 | 4.40 ± 0.78 |
| 3.2 | 3.75 ± 0.97 | 4.32 ± 0.87 | 4.28 ± 0.78 |
| 3.4 | 3.81 ± 0.97 | 4.24 ± 0.93 | 4.18 ± 0.77 |
| 3.6 | 3.90 ± 0.98 | 4.29 ± 1.00 | 4.09 ± 0.80 |
| 3.8 | 3.84 ± 1.02 | 4.27 ± 1.04 | 4.29 ± 0.81 |
| 4.0 | 3.92 ± 1.10 | 4.25 ± 1.04 | 4.51 ± 0.84 |

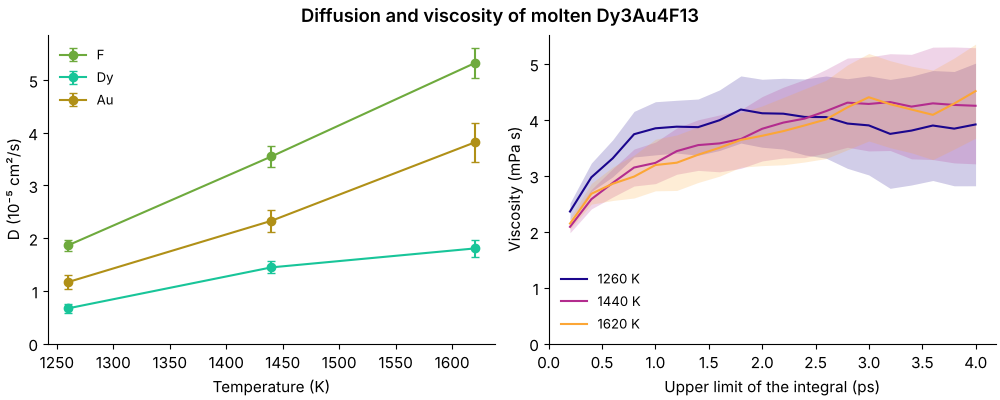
Each element's diffusion coefficient in molten Dy3Au4F13 against temperature (left), and the Green–Kubo integral of its shear stress with its standard error (right). Its noise grows with the limit, so a viscosity is read from the first stretch that rises by under 15%, if there is one, and leaves out any later drift.

Noise grows with the limit, so the value taken is the mean over the first stretch, from 0.6, 1, 1.4 or 2 ps to twice that, in which the integral rises by under 15%. Half that stretch's change is added to its error in quadrature. Failing such a stretch the last is used, and gives only a lower limit if the rise is larger than the error. At 1260 K it is 3.98 ± 0.55 mPa s, from 1 to 2 ps. At 1440 K it is 4.17 ± 0.86 mPa s, from 2 to 4 ps. At 1620 K it is 3.07 ± 0.45 mPa s, from 0.6 to 1.2 ps.

In the runs of the melt the potential warned, for 93% of the configurations, that its answers are less reliable.
